# Raman spectrum: RbXeF3, polymorph S2

The nominal charges in RbXeF3 are Rb +1, Xe +2 and F -1.

## The Raman tensors

A vibration scatters light if it changes the polarisability. The modes are from r²SCAN+rVV10. Each allowed mode was frozen in, by 0.03 Å for the atom that moves most and in both senses, and ε∞ was calculated for both in r²SCAN, in our DFT code, on a mesh of 7×4×2 k-points. That was only the starting mesh: at a gap of 1.85 eV our DFT code was left to choose the final one, which needn't settle ε∞ itself, and a finer start needn't end on a finer mesh. The slope of the polarisability is V/4π times that of ε∞, and was averaged over the symmetry. This took the place of third-order perturbation theory, which wasn't run for this cell.

Our DFT code returned these values of ε∞, as xx, yy, zz, yz, xz and xy, with the normal coordinate Q in Å √amu:

| cm⁻¹ | Symmetry | Q | At +Q | At −Q |
| --- | --- | --- | --- | --- |
| 34.6 | B2g | 0.6936 | 2.215093 3.052684 2.326309 0.000000 -0.001934 0.000000 | 2.215073 3.052694 2.326360 0.000000 0.001936 0.000000 |
| 35.5 | B3g | 0.7109 | 2.215074 3.052703 2.326313 -0.000576 0.000000 0.000000 | 2.215032 3.052650 2.326346 0.000625 0.000000 0.000000 |
| 50.8 | Ag | 0.6183 | 2.216548 3.054019 2.328132 0.000000 0.000000 0.000000 | 2.213578 3.051364 2.324410 0.000000 0.000000 0.000000 |
| 53.5 | B2g | 0.6785 | 2.215147 3.052734 2.326387 0.000000 -0.002140 0.000000 | 2.215159 3.052764 2.326383 0.000000 0.002138 0.000000 |
| 67.2 | B3g | 0.6313 | 2.215117 3.052666 2.326417 0.000933 0.000000 0.000000 | 2.215096 3.052739 2.326404 -0.000928 0.000000 0.000000 |
| 67.6 | Ag | 0.5412 | 2.214841 3.057028 2.332841 0.000000 0.000000 0.000000 | 2.215240 3.048502 2.319785 0.000000 0.000000 0.000000 |
| 68.4 | B2g | 0.6043 | 2.215000 3.052851 2.326461 0.000000 -0.001287 0.000000 | 2.215013 3.052838 2.326503 0.000000 0.001317 0.000000 |
| 76.8 | B1g | 0.2795 | 2.215354 3.053208 2.326775 0.000000 0.000000 -0.004890 | 2.215328 3.053164 2.326696 0.000000 0.000000 0.004911 |
| 79.6 | B2g | 0.5422 | 2.214991 3.052716 2.326245 0.000000 0.002060 0.000000 | 2.215012 3.052683 2.326216 0.000000 -0.002045 0.000000 |
| 79.8 | Ag | 0.5851 | 2.214595 3.050782 2.323613 0.000000 0.000000 0.000000 | 2.215652 3.054798 2.328872 0.000000 0.000000 0.000000 |
| 90.9 | B3g | 0.5936 | 2.215062 3.052522 2.326374 -0.002100 0.000000 0.000000 | 2.215086 3.052561 2.326411 0.002173 0.000000 0.000000 |
| 93.9 | Ag | 0.4450 | 2.213853 3.049293 2.322657 0.000000 0.000000 0.000000 | 2.216299 3.056269 2.330220 0.000000 0.000000 0.000000 |
| 109.5 | B1g | 0.2792 | 2.215346 3.053116 2.326575 0.000000 0.000000 0.010926 | 2.215322 3.053147 2.326570 0.000000 0.000000 -0.010937 |
| 116.0 | B3g | 0.4354 | 2.215174 3.053352 2.326822 -0.003278 0.000000 0.000000 | 2.215176 3.053349 2.326688 0.003336 0.000000 0.000000 |
| 122.3 | B3g | 0.4998 | 2.215116 3.053102 2.326830 0.012004 0.000000 0.000000 | 2.215182 3.053095 2.326856 -0.011931 0.000000 0.000000 |
| 129.0 | B3g | 0.3854 | 2.215111 3.052983 2.326626 -0.009361 0.000000 0.000000 | 2.215109 3.053030 2.326665 0.009435 0.000000 0.000000 |
| 152.8 | B3g | 0.3815 | 2.215201 3.053005 2.326597 -0.013667 0.000000 0.000000 | 2.215198 3.052984 2.326687 0.013747 0.000000 0.000000 |
| 167.5 | B1g | 0.2619 | 2.215063 3.052671 2.326128 0.000000 0.000000 0.001931 | 2.215069 3.052728 2.326243 0.000000 0.000000 -0.001951 |
| 173.0 | B2g | 0.2935 | 2.215029 3.052723 2.326156 0.000000 0.001912 0.000000 | 2.215043 3.052712 2.326108 0.000000 -0.001902 0.000000 |
| 186.0 | Ag | 0.2667 | 2.215883 3.057180 2.334045 0.000000 0.000000 0.000000 | 2.214468 3.048700 2.319674 0.000000 0.000000 0.000000 |
| 201.9 | B3g | 0.3120 | 2.215216 3.052878 2.326287 -0.009037 0.000000 0.000000 | 2.215264 3.052995 2.326231 0.009054 0.000000 0.000000 |
| 205.0 | B2g | 0.3188 | 2.215419 3.054022 2.327358 0.000000 -0.000840 0.000000 | 2.215379 3.054010 2.327324 0.000000 0.000877 0.000000 |
| 225.9 | B2g | 0.3013 | 2.215318 3.053598 2.326770 0.000000 -0.000150 0.000000 | 2.215350 3.053657 2.326776 0.000000 0.000181 0.000000 |
| 241.3 | Ag | 0.2880 | 2.215018 3.053273 2.323373 0.000000 0.000000 0.000000 | 2.215705 3.054231 2.330905 0.000000 0.000000 0.000000 |
| 245.9 | Ag | 0.3886 | 2.213770 3.053090 2.315783 0.000000 0.000000 0.000000 | 2.217719 3.056348 2.341876 0.000000 0.000000 0.000000 |
| 266.5 | Ag | 0.3462 | 2.215907 3.062069 2.342399 0.000000 0.000000 0.000000 | 2.214812 3.045436 2.313176 0.000000 0.000000 0.000000 |
| 469.2 | B3g | 0.3249 | 2.215402 3.051686 2.325874 -0.006986 0.000000 0.000000 | 2.215428 3.051642 2.325816 0.007024 0.000000 0.000000 |
| 479.8 | Ag | 0.2692 | 2.222776 3.138484 2.373618 0.000000 0.000000 0.000000 | 2.208728 2.979556 2.287711 0.000000 0.000000 0.000000 |
| 497.1 | Ag | 0.2690 | 2.219594 3.089905 2.330813 0.000000 0.000000 0.000000 | 2.211730 3.022923 2.326011 0.000000 0.000000 0.000000 |
| 515.1 | B3g | 0.3256 | 2.215401 3.052015 2.326336 -0.003038 0.000000 0.000000 | 2.215375 3.051976 2.326286 0.003051 0.000000 0.000000 |

So the Raman tensors, in Å²/√amu, are as follows, with one for each partner of a degenerate mode.

| cm⁻¹ | Symmetry | xx | yy | zz | yz | xz | xy |
| --- | --- | --- | --- | --- | --- | --- | --- |
| 34.6 | B2g | 0.000 | 0.000 | 0.000 | 0.000 | -0.091 | 0.000 |
| 35.5 | B3g | 0.000 | 0.000 | 0.000 | -0.028 | 0.000 | 0.000 |
| 50.8 | Ag | 0.078 | 0.070 | 0.098 | 0.000 | 0.000 | 0.000 |
| 53.5 | B2g | 0.000 | 0.000 | 0.000 | 0.000 | -0.103 | 0.000 |
| 67.2 | B3g | 0.000 | 0.000 | 0.000 | 0.048 | 0.000 | 0.000 |
| 67.6 | Ag | -0.012 | 0.257 | 0.394 | 0.000 | 0.000 | 0.000 |
| 68.4 | B2g | 0.000 | 0.000 | 0.000 | 0.000 | -0.070 | 0.000 |
| 76.8 | B1g | 0.000 | 0.000 | 0.000 | 0.000 | 0.000 | -0.573 |
| 79.6 | B2g | 0.000 | 0.000 | 0.000 | 0.000 | 0.124 | 0.000 |
| 79.8 | Ag | -0.030 | -0.112 | -0.147 | 0.000 | 0.000 | 0.000 |
| 90.9 | B3g | 0.000 | 0.000 | 0.000 | -0.118 | 0.000 | 0.000 |
| 93.9 | Ag | -0.090 | -0.256 | -0.278 | 0.000 | 0.000 | 0.000 |
| 109.5 | B1g | 0.000 | 0.000 | 0.000 | 0.000 | 0.000 | 1.279 |
| 116.0 | B3g | 0.000 | 0.000 | 0.000 | -0.248 | 0.000 | 0.000 |
| 122.3 | B3g | 0.000 | 0.000 | 0.000 | 0.782 | 0.000 | 0.000 |
| 129.0 | B3g | 0.000 | 0.000 | 0.000 | -0.797 | 0.000 | 0.000 |
| 152.8 | B3g | 0.000 | 0.000 | 0.000 | -1.174 | 0.000 | 0.000 |
| 167.5 | B1g | 0.000 | 0.000 | 0.000 | 0.000 | 0.000 | 0.242 |
| 173.0 | B2g | 0.000 | 0.000 | 0.000 | 0.000 | 0.212 | 0.000 |
| 186.0 | Ag | 0.087 | 0.520 | 0.880 | 0.000 | 0.000 | 0.000 |
| 201.9 | B3g | 0.000 | 0.000 | 0.000 | -0.947 | 0.000 | 0.000 |
| 205.0 | B2g | 0.000 | 0.000 | 0.000 | 0.000 | -0.088 | 0.000 |
| 225.9 | B2g | 0.000 | 0.000 | 0.000 | 0.000 | -0.018 | 0.000 |
| 241.3 | Ag | -0.039 | -0.054 | -0.427 | 0.000 | 0.000 | 0.000 |
| 245.9 | Ag | -0.166 | -0.137 | -1.097 | 0.000 | 0.000 | 0.000 |
| 266.5 | Ag | 0.052 | 0.785 | 1.379 | 0.000 | 0.000 | 0.000 |
| 469.2 | B3g | 0.000 | 0.000 | 0.000 | -0.705 | 0.000 | 0.000 |
| 479.8 | Ag | 0.853 | 9.645 | 5.213 | 0.000 | 0.000 | 0.000 |
| 497.1 | Ag | 0.478 | 4.068 | 0.292 | 0.000 | 0.000 | 0.000 |
| 515.1 | B3g | 0.000 | 0.000 | 0.000 | -0.306 | 0.000 | 0.000 |

## The lines of a powder

A powder sees only a tensor's mean a and its anisotropy γ, summed in squares over any partners. The activity, here for each primitive cell, is 45a² + 7γ², and the depolarisation ratio is 3γ²/(45a² + 4γ²), which is 0.75 unless the mode keeps the whole symmetry. For the strongest line, at 480 cm⁻¹ (Ag), a² = 27.4262 and γ² = 57.9813 Å⁴/amu, so 45a² + 7γ² = 1640.05. A line's area is the activity times (ν₀ − ν)⁴ (n + 1)/ν, where ν₀ is the laser's 18,797 cm⁻¹ and n is the mode's occupation, here 0.111 at 300 K. As the share of the light that is sent straight back, this line's is 608 × 10⁻⁹ per cm and steradian.

| cm⁻¹ | Symmetry | a² | γ² | Activity (Å⁴/amu) | Depolarisation | Area (strongest = 100) | Kinetic energy and motion |
| --- | --- | --- | --- | --- | --- | --- | --- |
| 34.6 | B2g | 0 | 0.0249 | 0.174 | 0.75 | 1.0 | Xe 57%, Rb 24%, F 19%; shifts XeF₂ groups |
| 35.5 | B3g | 0 | 0.0023 | 0.0160 | 0.75 | 0.1 | Xe 52%, Rb 29%, F 19%; shifts XeF₂ groups |
| 50.8 | Ag | 0.0068 | 0.0006 | 0.309 | 0.01 | 0.8 | Xe 72%, F 16%; shifts XeF₂ groups |
| 53.5 | B2g | 0 | 0.0318 | 0.223 | 0.75 | 0.5 | Rb 56%, Xe 25%, F 19% |
| 67.2 | B3g | 0 | 0.0070 | 0.0487 | 0.75 | 0.1 | Rb 57%, Xe 26%, F 16% |
| 67.6 | Ag | 0.0454 | 0.128 | 2.94 | 0.15 | 4.5 | Rb 70%, Xe 27% |
| 68.4 | B2g | 0 | 0.0149 | 0.104 | 0.75 | 0.2 | Xe 82%; shifts XeF₂ groups |
| 76.8 | B1g | 0 | 0.984 | 6.89 | 0.75 | 8.4 | F 100%; turns XeF₂ groups |
| 79.6 | B2g | 0 | 0.0459 | 0.321 | 0.75 | 0.4 | Rb 95% |
| 79.8 | Ag | 0.0092 | 0.0109 | 0.492 | 0.07 | 0.6 | Xe 73%, Rb 16%; shifts XeF₂ groups |
| 90.9 | B3g | 0 | 0.0415 | 0.290 | 0.75 | 0.3 | Xe 71%, F 25%; shifts XeF₂ groups |
| 93.9 | Ag | 0.0432 | 0.0317 | 2.17 | 0.05 | 1.8 | Rb 93% |
| 109.5 | B1g | 0 | 4.91 | 34.4 | 0.75 | 21.9 | F 100%; turns XeF₂ groups |
| 116.0 | B3g | 0 | 0.185 | 1.29 | 0.75 | 0.7 | F 95%; turns XeF₂ groups |
| 122.3 | B3g | 0 | 1.84 | 12.9 | 0.75 | 6.7 | Rb 85% |
| 129.0 | B3g | 0 | 1.90 | 13.3 | 0.75 | 6.4 | F 90% |
| 152.8 | B3g | 0 | 4.14 | 28.9 | 0.75 | 10.3 | F 94% |
| 167.5 | B1g | 0 | 0.176 | 1.23 | 0.75 | 0.4 | F 100% |
| 173.0 | B2g | 0 | 0.135 | 0.947 | 0.75 | 0.3 | F 81%, Rb 18% |
| 186.0 | Ag | 0.246 | 0.474 | 14.4 | 0.11 | 3.7 | F 97% |
| 201.9 | B3g | 0 | 2.69 | 18.8 | 0.75 | 4.2 | F 94% |
| 205.0 | B2g | 0 | 0.0232 | 0.163 | 0.75 | 0.0 | F 81%, Xe 19%; turns XeF₂ groups |
| 225.9 | B2g | 0 | 0.0010 | 0.0068 | 0.75 | 0.0 | F 88%; bends XeF₂ groups |
| 241.3 | Ag | 0.0301 | 0.145 | 2.37 | 0.22 | 0.4 | F 86%; bends XeF₂ groups |
| 245.9 | Ag | 0.218 | 0.895 | 16.1 | 0.20 | 2.6 | F 88%; bends XeF₂ groups |
| 266.5 | Ag | 0.546 | 1.33 | 33.8 | 0.13 | 4.9 | F 97% |
| 469.2 | B3g | 0 | 1.49 | 10.4 | 0.75 | 0.7 | F 77%, Xe 23%; stretches Xe–F out of phase |
| 479.8 | Ag | 27.4 | 58.0 | 1640 | 0.12 | 100.0 | F 100%; stretches Xe–F symmetrically |
| 497.1 | Ag | 2.60 | 13.6 | 212 | 0.24 | 12.3 | F 100%; stretches Xe–F symmetrically |
| 515.1 | B3g | 0 | 0.280 | 1.96 | 0.75 | 0.1 | F 76%, Xe 24%; stretches Xe–F out of phase |

The Raman tensors are static ones, which hold for a laser well below the crystal's electronic transitions. On its k-mesh, r²SCAN+rVV10 gives a gap of 1.85 eV and a smallest direct gap of 1.95 eV. The r²SCAN run for the field gives a gap of 1.85 eV on its own mesh. HSE06 gives 3.27 eV, on the mesh of its run in a field. The laser's 2.33 eV lies within the range of these gaps, so the light may be absorbed, and the scattering may be resonant or nearly so.

These gaps are only a guide to where absorption starts, since semilocal functionals tend to make gaps too small, a k-mesh can miss the band edges, and excitons are left out. The modes' frequencies and symmetries don't depend on the laser, but the strengths are those of scattering far from resonance, and a spectrum measured with this laser may have different ones.

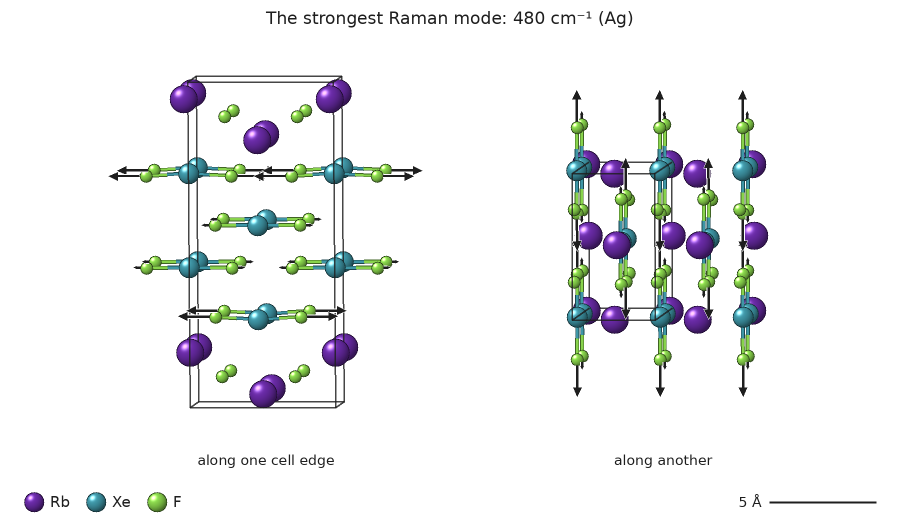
The strongest Raman mode of polymorph S2 of RbXeF3, at 480 cm⁻¹ (Ag). Its kinetic energy and motion: F 100%; stretches Xe–F symmetrically. The arrows give the atoms' displacements, much enlarged and seen along two edges of the cell. Those under 15% of the largest are left out.

With each line a Lorentzian of 6 cm⁻¹, an assumed width, the spectrum's peaks are as follows, in % of the tallest.

| cm⁻¹ | Height |
| --- | --- |
| 35 | 1.2 |
| 52 | 1.6 |
| 68 | 5.8 |
| 77 | 9.6 |
| 94 | 3.3 |
| 110 | 22.7 |
| 122 | 9.3 |
| 129 | 8.3 |
| 153 | 10.6 |
| 167 | 1.1 |
| 172 | 1.0 |
| 186 | 4.0 |
| 202 | 4.5 |
| 246 | 2.9 |
| 266 | 5.0 |
| 480 | 100.0 |
| 497 | 15.2 |

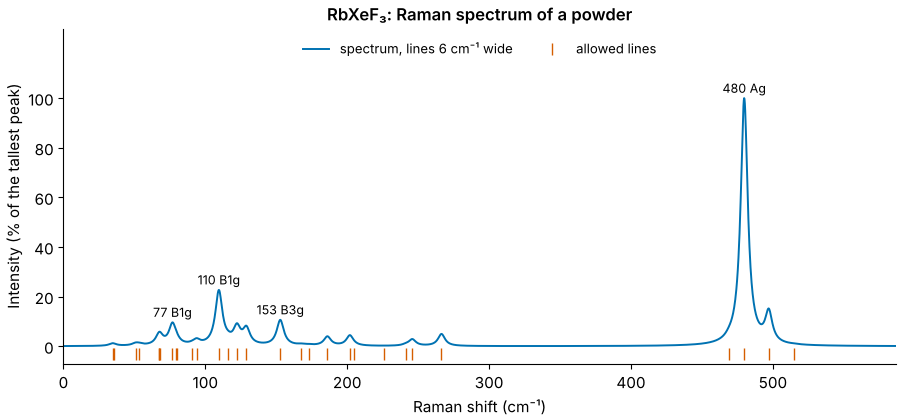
The Stokes Raman spectrum of a powder of polymorph S2 of RbXeF3, for a laser at 532 nm and 300 K, with resonance left out, with an assumed width of 6 cm⁻¹. The ticks mark every real line that symmetry allows.

## Error bars

Strong modes were repeated from a mesh of 9×5×3, which returned:

| cm⁻¹ | Symmetry | Q | At +Q | At −Q |
| --- | --- | --- | --- | --- |
| 479.8 | Ag | 0.2692 | 2.222491 3.139364 2.373832 0.000000 0.000000 0.000000 | 2.208476 2.980050 2.287814 0.000000 0.000000 0.000000 |
| 109.5 | B1g | 0.2792 | 2.215094 3.053620 2.326898 0.000000 0.000000 0.010998 | 2.215039 3.053631 2.326905 0.000000 0.000000 -0.010888 |

Of its k-points, the first of these modes' main run printed:

```
solved inside a basis spanned on kpoints, on 8×4×2 k-points, taken by the longest dipole's decay: ε∞ is read to err by 1.2e-2, Z* by 6.9e-2 e
```

Of its k-points, its repeat printed:

```
solved inside a basis spanned on kpoints, on 10×6×4 k-points, taken by the longest dipole's decay: ε∞ is read to err by 9.1e-3, Z* by 7.2e-2 e
```

For the mode at 480 cm⁻¹ (Ag), the tensor above, which is averaged over the symmetry, has a summed square of 120.9 Å⁴/amu. Times (8πQ/V)², with V = 410.59 Å³, that is 0.03284 for the change in ε∞. The repeat gives 0.03298, which differs by 1%, rounded up. For the mode at 110 cm⁻¹ (B1g), the tensor above, which is averaged over the symmetry, has a summed square of 3.274 Å⁴/amu. Times (8πQ/V)², with V = 410.59 Å³, that is 0.000956 for the change in ε∞. The repeat gives 0.000958, which differs by 1%, rounded up. The areas are uncertain by about as much.

The error bars are numerical, and rounded up. They leave out the functional's own error, which is usually the larger, and all effects of temperature.

```
Our DFT code, r²SCAN, ε∞ of a frozen mode: 20 atoms (Pmmn at rest), 7×4×2 k-points, 500 eV, 3.3 min (median of 13 runs) on 16 CPU threads (Intel(R) Xeon(R) Processor)
Our DFT code, r²SCAN, ε∞ of a frozen mode: 20 atoms (Pmmn at rest), 7×4×2 k-points, 500 eV, 3.8 min (median of 47 runs) on 16 CPU threads (Intel(R) Xeon(R) Processor @ 2.30GHz)
Our DFT code, r²SCAN, ε∞ of a frozen mode, from a finer mesh: 20 atoms (Pmmn at rest), 9×5×3 k-points, 500 eV, 10.3 min (median of 3 runs) on 16 CPU threads (Intel(R) Xeon(R) Processor @ 2.30GHz)
Our DFT code, r²SCAN, ε∞ of a frozen mode, from a finer mesh: 20 atoms (Pmmn at rest), 9×5×3 k-points, 500 eV, 7.7 min on 16 CPU threads (Intel(R) Xeon(R) Processor @ 2.70GHz)
```

## Limits

The polarisability is the static one. Widths are assumed, and overtones and longitudinal lines are left out.
